# Charges and bonding: Eu3Nb4CrO16, polymorph S1

The nominal charges in Eu3Nb4CrO16 are Eu +3, Nb +5, Cr +3 and O -2.

It is one ordered structure, in space group P2/c.

Bader's analysis divides space at the surfaces across which the electron density has no gradient, so that each nucleus has a basin. The basins were found in the density of all electrons, rebuilt from the projector-augmented waves, with the weights of Yu and Trinkle in critic2. The smooth valence density was then added up in them, since a grid can't resolve the cusps at the nuclei.

The cell has 48 atoms, and these vectors in Å, which fix the axes x, y and z and all fractional coordinates: a₁ = (0.4287, 0.0000, -5.2283); a₂ = (0.0000, -5.5386, 0.0000); a₃ = (-19.9329, 0.0000, 0.0000). The density is that of r²SCAN+rVV10 in VASP at 600 eV, on a 3×3×1 mesh of k-points, and is tabulated on a grid of 80×80×288 points. A Hubbard U − J of 2.9 eV on the d shell of Cr and 5.6 eV on the f shell of Eu is added, as calculated in VASP for this composition (for Cr chosen within the range tried to match half of HSE06's gap; for Eu chosen within the range tried to match HSE06's gap), and the structure is kept as the learned potential relaxed it, since its DFT run took no relaxation step. The spins are in the lowest collinear order that was found for a cell of 48 atoms, with opposed sublattices.

```
       N       E                     dE             d eps       ncg     rms          rms(c)
DAV:   1    -0.801468879301E+03   -0.80147E+03   -0.24096E-03  9944   0.225E-01    0.438E-01
DAV:   2    -0.801468925569E+03   -0.46268E-04   -0.49499E-04  5920   0.984E-02    0.382E-01
DAV:   3    -0.801468928185E+03   -0.26159E-05   -0.12342E-04  5184   0.976E-02    0.198E-01
DAV:   4    -0.801468938868E+03   -0.10682E-04   -0.96423E-05  5112   0.635E-02    0.132E-01
DAV:   5    -0.801468941730E+03   -0.28625E-05   -0.44076E-05  4784   0.925E-02
   1 F= -.80146894E+03 E0= -.80146894E+03  d E =-.672054E-56  mag=     6.0000
```

This is critic2's table, with the atoms in order of atomic number. Volumes are in bohr³, each of 0.14818 Å³. The last column has the valence electrons in each basin, and the columns cp, ncp and mult, which label the sites, aren't used. Nor are Pop and Lap, the sums of the whole density and its Laplacian, which the cusps spoil.

```
* Integrated atomic properties
# Integrable properties 1 to 4
# Id   cp   ncp   Name  Z   mult     Volume            Pop             Lap          electrons
  1    1    1      O    8   --   8.37141488E+01  9.25292897E+00  4.31804415E-01  7.29471108E+00
  2    2    2      O    8   --   8.39025308E+01  9.31828561E+00 -4.16917435E-01  7.29592118E+00
  3    3    1      O    8   --   8.37142307E+01  9.25292911E+00  4.31806452E-01  7.29472442E+00
  4    4    2      O    8   --   8.39025554E+01  9.31829367E+00 -4.16912223E-01  7.29591344E+00
  5    5    3      O    8   --   8.91208904E+01  9.28211315E+00 -6.71726963E-03  7.20783170E+00
  6    6    4      O    8   --   8.88529279E+01  9.17094440E+00 -5.88131929E-02  7.20742327E+00
  7    7    3      O    8   --   8.91208196E+01  9.28212332E+00 -6.71707591E-03  7.20781504E+00
  8    8    4      O    8   --   8.88530109E+01  9.17093880E+00 -5.87746394E-02  7.20744124E+00
  9    9    2      O    8   --   8.39025560E+01  9.31828746E+00 -4.16918159E-01  7.29592169E+00
  10   10   1      O    8   --   8.37141075E+01  9.25292836E+00  4.31839263E-01  7.29471122E+00
  11   11   2      O    8   --   8.39026831E+01  9.31829317E+00 -4.16913907E-01  7.29591267E+00
  12   12   1      O    8   --   8.37142633E+01  9.25292827E+00  4.31804668E-01  7.29472439E+00
  13   13   3      O    8   --   8.91207600E+01  9.28212250E+00 -6.82690837E-03  7.20781280E+00
  14   14   4      O    8   --   8.88528194E+01  9.17093788E+00 -5.88501479E-02  7.20744224E+00
  15   15   3      O    8   --   8.91208074E+01  9.28211234E+00 -6.72318163E-03  7.20783000E+00
  16   16   4      O    8   --   8.88527956E+01  9.17094405E+00 -5.88845405E-02  7.20742417E+00
  17   17   5      O    8   --   8.02531342E+01  9.26463995E+00 -1.97723060E-01  7.28857711E+00
  18   18   6      O    8   --   8.54675008E+01  9.27049554E+00  2.93716007E-01  7.24253949E+00
  19   19   5      O    8   --   8.02530424E+01  9.26464420E+00 -1.97687832E-01  7.28856733E+00
  20   20   6      O    8   --   8.54674627E+01  9.27048845E+00  2.93622360E-01  7.24254603E+00
  21   21   7      O    8   --   8.09059542E+01  9.18250342E+00  4.33555748E-02  7.21821082E+00
  22   22   8      O    8   --   8.72439777E+01  9.14547996E+00  5.31329889E-02  7.17567128E+00
  23   23   7      O    8   --   8.09058956E+01  9.18249815E+00  4.34465675E-02  7.21821486E+00
  24   24   8      O    8   --   8.72438000E+01  9.14548659E+00  5.31853494E-02  7.17564558E+00
  25   25   6      O    8   --   8.54673396E+01  9.27049275E+00  2.93932904E-01  7.24253038E+00
  26   26   5      O    8   --   8.02530677E+01  9.26464453E+00 -1.97685891E-01  7.28858105E+00
  27   27   6      O    8   --   8.54674741E+01  9.27048791E+00  2.93839439E-01  7.24254036E+00
  28   28   5      O    8   --   8.02530666E+01  9.26464781E+00 -1.97634251E-01  7.28857056E+00
  29   29   7      O    8   --   8.09059831E+01  9.18247982E+00  4.34292197E-02  7.21819692E+00
  30   30   8      O    8   --   8.72441350E+01  9.14550868E+00  5.30541787E-02  7.17566474E+00
  31   31   7      O    8   --   8.09059529E+01  9.18248454E+00  4.33576036E-02  7.21819333E+00
  32   32   8      O    8   --   8.72442879E+01  9.14549924E+00  5.30138305E-02  7.17568774E+00
  33   33   9      Cr   24  --   5.20204809E+01  2.22561280E+01 -4.75684892E-02  1.20323321E+01
  34   34   9      Cr   24  --   5.20199045E+01  2.22560846E+01 -4.76099718E-02  1.20322829E+01
  35   35   10     Nb   41  --   6.38475435E+01  3.72509225E+01  2.23289351E-02  1.02044533E+01
  36   36   10     Nb   41  --   6.38475647E+01  3.72509216E+01  2.23467189E-02  1.02044495E+01
  37   37   10     Nb   41  --   6.38476604E+01  3.72509318E+01  2.23612287E-02  1.02044540E+01
  38   38   10     Nb   41  --   6.38476605E+01  3.72509306E+01  2.23891363E-02  1.02044513E+01
  39   39   11     Nb   41  --   6.27451079E+01  3.66599418E+01 -3.33787012E-02  1.01697717E+01
  40   40   11     Nb   41  --   6.27448401E+01  3.66599136E+01 -3.33949192E-02  1.01697450E+01
  41   41   11     Nb   41  --   6.27450612E+01  3.66599425E+01 -3.33774264E-02  1.01697540E+01
  42   42   11     Nb   41  --   6.27448119E+01  3.66599174E+01 -3.33950765E-02  1.01697326E+01
  43   43   12     Eu   63  --   9.46692683E+01  6.52710887E+01 -1.40566913E-01  1.47875746E+01
  44   44   13     Eu   63  --   9.43983539E+01  5.87182690E+01 -3.67781074E-02  1.47849340E+01
  45   45   12     Eu   63  --   9.46692436E+01  6.52710787E+01 -1.40550391E-01  1.47875640E+01
  46   46   13     Eu   63  --   9.43992634E+01  5.87183825E+01 -3.68521689E-02  1.47850335E+01
  47   47   13     Eu   63  --   9.43981379E+01  5.87182736E+01 -3.67585662E-02  1.47849281E+01
  48   48   13     Eu   63  --   9.43991399E+01  5.87183902E+01 -3.68363931E-02  1.47850322E+01
------------------------------------------------------------------------------------------------
  Sum                            3.89518802E+03  1.00112071E+03 -3.98143948E-11  4.25999991E+02
```

critic2 took 5.8 s, reading the grids included, with 16 threads (AMD EPYC).

The basins hold 426.000 of the cell's 426 valence electrons, and fill 577.21 of its 577.21 Å³. An atom's charge is the valence count that the calculation gives it, less the electrons N in its basin. Its radius is that of a sphere of the basin's volume.

The moments are sums of VASP's spin density in soft-edged spheres round the atoms, as large as can be without overlapping (radii Cr 0.89 Å, Eu 1.05 Å). They miss the spin between the spheres, so they can lie below VASP's projected moments.

| Site | Atoms | Fractional position | Valence | N | Charge (e) | Volume (Å³) | Radius (Å) | Moment in a sphere (μB) |
| --- | --- | --- | --- | --- | --- | --- | --- | --- |
| Eu1 | 2 | 0.750 0.259 0.500 | 17 | 14.788 | +2.212 | 14.03 | 1.50 | +5.93, -5.93 |
| Eu2 | 4 | 0.227 0.740 0.759 | 17 | 14.785 | +2.215 | 13.99 | 1.49 | -5.93, +5.93, -5.93, +5.93 |
| Nb1 | 4 | 0.239 0.197 0.630 | 13 | 10.204 | +2.796 | 9.46 | 1.31 | 0.00, 0.00, 0.00, 0.00 |
| Nb2 | 4 | 0.305 0.184 0.112 | 13 | 10.170 | +2.830 | 9.30 | 1.30 | +0.01, +0.01, +0.01, +0.01 |
| Cr | 2 | 0.750 0.355 0.000 | 14 | 12.032 | +1.968 | 7.71 | 1.23 | +2.46, +2.46 |
| O1 | 4 | 0.506 0.060 0.311 | 6 | 7.295 | -1.295 | 12.41 | 1.44 | 0.00, 0.00, 0.00, 0.00 |
| O2 | 4 | 0.517 0.940 0.430 | 6 | 7.296 | -1.296 | 12.43 | 1.44 | 0.00, 0.00, 0.00, 0.00 |
| O3 | 4 | 0.903 0.587 0.434 | 6 | 7.208 | -1.208 | 13.21 | 1.47 | 0.00, 0.00, 0.00, 0.00 |
| O4 | 4 | 0.119 0.414 0.307 | 6 | 7.207 | -1.207 | 13.17 | 1.46 | 0.00, 0.00, 0.00, 0.00 |
| O5 | 4 | 0.454 0.062 0.828 | 6 | 7.289 | -1.289 | 11.89 | 1.42 | 0.00, 0.00, 0.00, 0.00 |
| O6 | 4 | 0.386 0.873 0.936 | 6 | 7.242 | -1.242 | 12.66 | 1.45 | 0.00, 0.00, 0.00, 0.00 |
| O7 | 4 | 0.907 0.620 0.948 | 6 | 7.218 | -1.218 | 11.99 | 1.42 | 0.00, 0.00, 0.00, 0.00 |
| O8 | 4 | 0.086 0.409 0.824 | 6 | 7.176 | -1.176 | 12.93 | 1.46 | 0.00, 0.00, 0.00, 0.00 |

For an error bar the charges were found again in r²SCAN+U with lighter settings: 500 eV, a 2×2×1 mesh, a grid of 64×72×240 points and no rVV10.

```
* Integrated atomic properties
# Integrable properties 1 to 4
# Id   cp   ncp   Name  Z   mult     Volume            Pop             Lap          electrons
  1    1    1      O    8   --   8.36148288E+01  9.19421209E+00  3.55655339E-01  7.29536412E+00
  2    2    2      O    8   --   8.38173440E+01  9.31406397E+00 -3.89519518E-01  7.29686055E+00
  3    3    1      O    8   --   8.36148288E+01  9.19421209E+00  3.55655339E-01  7.29536412E+00
  4    4    2      O    8   --   8.38173440E+01  9.31406397E+00 -3.89519517E-01  7.29686055E+00
  5    5    3      O    8   --   8.90229119E+01  9.28403985E+00 -1.50461740E-01  7.20635606E+00
  6    6    4      O    8   --   8.87611797E+01  9.15983185E+00 -2.06603359E-01  7.20592398E+00
  7    7    3      O    8   --   8.90229119E+01  9.28403985E+00 -1.50461740E-01  7.20635606E+00
  8    8    4      O    8   --   8.87611797E+01  9.15983185E+00 -2.06603359E-01  7.20592398E+00
  9    9    2      O    8   --   8.38173986E+01  9.31406127E+00 -3.90742983E-01  7.29685936E+00
  10   10   1      O    8   --   8.36150120E+01  9.19421605E+00  3.54540521E-01  7.29536541E+00
  11   11   2      O    8   --   8.38173986E+01  9.31406127E+00 -3.90742982E-01  7.29685936E+00
  12   12   1      O    8   --   8.36150120E+01  9.19421605E+00  3.54540520E-01  7.29536541E+00
  13   13   3      O    8   --   8.90229047E+01  9.28404240E+00 -1.50058246E-01  7.20635690E+00
  14   14   4      O    8   --   8.87611300E+01  9.15983854E+00 -2.06768091E-01  7.20592377E+00
  15   15   3      O    8   --   8.90229047E+01  9.28404240E+00 -1.50058246E-01  7.20635690E+00
  16   16   4      O    8   --   8.87611300E+01  9.15983854E+00 -2.06768091E-01  7.20592377E+00
  17   17   5      O    8   --   8.01454913E+01  9.25213757E+00  4.59785830E-01  7.28964896E+00
  18   18   6      O    8   --   8.55194558E+01  9.26140424E+00 -8.56673950E-02  7.24311645E+00
  19   19   5      O    8   --   8.01454913E+01  9.25213757E+00  4.59785830E-01  7.28964896E+00
  20   20   6      O    8   --   8.55194558E+01  9.26140424E+00 -8.56673950E-02  7.24311645E+00
  21   21   7      O    8   --   8.07951699E+01  9.18624162E+00 -1.15848572E-01  7.21576065E+00
  22   22   8      O    8   --   8.72052232E+01  9.10130247E+00  4.12831369E-02  7.17433988E+00
  23   23   7      O    8   --   8.07951699E+01  9.18624162E+00 -1.15848572E-01  7.21576065E+00
  24   24   8      O    8   --   8.72052232E+01  9.10130247E+00  4.12831370E-02  7.17433988E+00
  25   25   6      O    8   --   8.55193854E+01  9.26139816E+00 -8.58953404E-02  7.24311978E+00
  26   26   5      O    8   --   8.01454861E+01  9.25214332E+00  4.59596617E-01  7.28965349E+00
  27   27   6      O    8   --   8.55193854E+01  9.26139816E+00 -8.58953404E-02  7.24311978E+00
  28   28   5      O    8   --   8.01454861E+01  9.25214332E+00  4.59596617E-01  7.28965349E+00
  29   29   7      O    8   --   8.07951026E+01  9.18622181E+00 -1.15853697E-01  7.21574023E+00
  30   30   8      O    8   --   8.72055480E+01  9.10132323E+00  4.12560813E-02  7.17436537E+00
  31   31   7      O    8   --   8.07951026E+01  9.18622181E+00 -1.15853697E-01  7.21574023E+00
  32   32   8      O    8   --   8.72055480E+01  9.10132323E+00  4.12560813E-02  7.17436537E+00
  33   33   9      Cr   24  --   5.19823043E+01  2.20115028E+01  1.41806151E-01  1.20339726E+01
  34   34   9      Cr   24  --   5.19820557E+01  2.20114919E+01  1.41743467E-01  1.20339468E+01
  35   35   10     Nb   41  --   6.40628994E+01  3.84143898E+01 -4.38967652E-02  1.02090948E+01
  36   36   10     Nb   41  --   6.40628613E+01  3.84143852E+01 -4.38602463E-02  1.02090949E+01
  37   37   10     Nb   41  --   6.40628994E+01  3.84143898E+01 -4.38967652E-02  1.02090948E+01
  38   38   10     Nb   41  --   6.40628613E+01  3.84143852E+01 -4.38602464E-02  1.02090949E+01
  39   39   11     Nb   41  --   6.28838472E+01  3.65580358E+01  2.05545893E-02  1.01726723E+01
  40   40   11     Nb   41  --   6.28836470E+01  3.65580100E+01  2.05564513E-02  1.01726489E+01
  41   41   11     Nb   41  --   6.28838472E+01  3.65580358E+01  2.05545893E-02  1.01726723E+01
  42   42   11     Nb   41  --   6.28836470E+01  3.65580100E+01  2.05564513E-02  1.01726489E+01
  43   43   12     Eu   63  --   9.48366231E+01  6.44336778E+01 -5.16349443E-02  1.47843650E+01
  44   44   13     Eu   63  --   9.45583476E+01  5.68252963E+01  7.08327320E-02  1.47816436E+01
  45   45   12     Eu   63  --   9.48365944E+01  6.44336401E+01 -5.16333747E-02  1.47843700E+01
  46   46   13     Eu   63  --   9.45600486E+01  5.68253289E+01  7.09740049E-02  1.47817605E+01
  47   47   13     Eu   63  --   9.45583476E+01  5.68252963E+01  7.08327320E-02  1.47816436E+01
  48   48   13     Eu   63  --   9.45600486E+01  5.68253289E+01  7.09740049E-02  1.47817605E+01
------------------------------------------------------------------------------------------------
  Sum                            3.89518802E+03  9.95094162E+02 -3.07647102E-11  4.25999995E+02
```

critic2 took 3.7 s, reading the grids included, with 16 threads (AMD EPYC).

Then they were found with those settings in the hybrid HSE06, with no U.

```
       N       E                     dE             d eps       ncg     rms          rms(c)
DAV:   1    -0.629741687294E+03   -0.62974E+03   -0.12818E+01  6696   0.232E+01    0.592E+01
DAV:   2    -0.630102878519E+03   -0.36119E+00   -0.31843E+00  6608   0.105E+01    0.521E+01
DAV:   3    -0.630116191271E+03   -0.13313E-01   -0.47911E-01  7728   0.375E+00    0.397E+01
DAV:   4    -0.630123991623E+03   -0.78004E-02   -0.13919E-01  7288   0.179E+00    0.292E+01
DAV:   5    -0.630126729690E+03   -0.27381E-02   -0.38506E-02  6360   0.919E-01    0.214E+01
DAV:   6    -0.630128254453E+03   -0.15248E-02   -0.14217E-02  3872   0.543E-01    0.159E+01
DAV:   7    -0.630129311767E+03   -0.10573E-02   -0.91751E-03  3448   0.481E-01    0.118E+01
DAV:   8    -0.630130117187E+03   -0.80542E-03   -0.63772E-03  3008   0.443E-01    0.883E+00
DAV:   9    -0.630130723393E+03   -0.60621E-03   -0.49564E-03  2824   0.467E-01    0.661E+00
DAV:  10    -0.630131233543E+03   -0.51015E-03   -0.43112E-03  2752   0.446E-01    0.491E+00
DAV:  11    -0.630131715903E+03   -0.48236E-03   -0.39541E-03  2712   0.436E-01    0.363E+00
DAV:  12    -0.630132065389E+03   -0.34949E-03   -0.25038E-03  2536   0.388E-01    0.272E+00
DAV:  13    -0.630132329790E+03   -0.26440E-03   -0.19976E-03  2512   0.374E-01    0.204E+00
DAV:  14    -0.630132528853E+03   -0.19906E-03   -0.15644E-03  2424   0.339E-01
   1 F= -.63013253E+03 E0= -.63013253E+03  d E =-.173281E-15  mag=     6.0000
```

```
* Integrated atomic properties
# Integrable properties 1 to 4
# Id   cp   ncp   Name  Z   mult     Volume            Pop             Lap          electrons
  1    1    1      O    8   --   8.37787630E+01  9.21312195E+00  4.77344223E-01  7.31411120E+00
  2    2    2      O    8   --   8.39764283E+01  9.33261319E+00 -2.74822449E-01  7.31539872E+00
  3    3    1      O    8   --   8.37787736E+01  9.21312280E+00  4.77482966E-01  7.31411195E+00
  4    4    2      O    8   --   8.39764595E+01  9.33261378E+00 -2.74779238E-01  7.31539970E+00
  5    5    3      O    8   --   8.92612246E+01  9.30304402E+00 -3.33906192E-01  7.22537468E+00
  6    6    4      O    8   --   8.90031607E+01  9.17930201E+00 -2.83236757E-01  7.22518587E+00
  7    7    3      O    8   --   8.92612150E+01  9.30304560E+00 -3.33954497E-01  7.22537595E+00
  8    8    4      O    8   --   8.90031651E+01  9.17930249E+00 -2.83211784E-01  7.22518613E+00
  9    9    2      O    8   --   8.39764667E+01  9.33261405E+00 -2.71725593E-01  7.31540107E+00
  10   10   1      O    8   --   8.37788216E+01  9.21311760E+00  4.80364716E-01  7.31410478E+00
  11   11   2      O    8   --   8.39763923E+01  9.33261145E+00 -2.71792857E-01  7.31539828E+00
  12   12   1      O    8   --   8.37788884E+01  9.21311890E+00  4.80277245E-01  7.31410561E+00
  13   13   3      O    8   --   8.92612505E+01  9.30304457E+00 -3.34966154E-01  7.22537429E+00
  14   14   4      O    8   --   8.90028833E+01  9.17929960E+00 -2.82752111E-01  7.22518278E+00
  15   15   3      O    8   --   8.92612804E+01  9.30304426E+00 -3.34917588E-01  7.22537438E+00
  16   16   4      O    8   --   8.90028564E+01  9.17929847E+00 -2.82718014E-01  7.22518210E+00
  17   17   5      O    8   --   8.02673757E+01  9.27043763E+00  4.58382538E-01  7.30767900E+00
  18   18   6      O    8   --   8.55916312E+01  9.27584763E+00 -8.00830432E-02  7.25726194E+00
  19   19   5      O    8   --   8.02673918E+01  9.27043768E+00  4.58396350E-01  7.30767978E+00
  20   20   6      O    8   --   8.55916646E+01  9.27584847E+00 -8.00883456E-02  7.25726344E+00
  21   21   7      O    8   --   8.07602118E+01  9.19441771E+00 -1.08586861E-01  7.22356242E+00
  22   22   8      O    8   --   8.74223388E+01  9.11960135E+00  3.90870791E-02  7.19237128E+00
  23   23   7      O    8   --   8.07602697E+01  9.19441947E+00 -1.08572369E-01  7.22356404E+00
  24   24   8      O    8   --   8.74222986E+01  9.11960221E+00  3.90897528E-02  7.19237255E+00
  25   25   6      O    8   --   8.55916275E+01  9.27585455E+00 -8.02020161E-02  7.25726758E+00
  26   26   5      O    8   --   8.02676459E+01  9.27045333E+00  4.58174391E-01  7.30769360E+00
  27   27   6      O    8   --   8.55916105E+01  9.27585412E+00 -8.01889571E-02  7.25726705E+00
  28   28   5      O    8   --   8.02676631E+01  9.27045333E+00  4.58177270E-01  7.30769498E+00
  29   29   7      O    8   --   8.07601921E+01  9.19439831E+00 -1.08579297E-01  7.22354279E+00
  30   30   8      O    8   --   8.74226352E+01  9.11962112E+00  3.89136637E-02  7.19239199E+00
  31   31   7      O    8   --   8.07601417E+01  9.19439744E+00 -1.08585393E-01  7.22354142E+00
  32   32   8      O    8   --   8.74226244E+01  9.11962087E+00  3.89329446E-02  7.19239026E+00
  33   33   9      Cr   24  --   5.25087458E+01  2.20338336E+01  1.17556399E-01  1.20561422E+01
  34   34   9      Cr   24  --   5.25086181E+01  2.20338276E+01  1.17522410E-01  1.20561317E+01
  35   35   10     Nb   41  --   6.34239561E+01  3.83513395E+01 -1.13482398E-02  1.01459887E+01
  36   36   10     Nb   41  --   6.34238800E+01  3.83513380E+01 -1.14061633E-02  1.01459862E+01
  37   37   10     Nb   41  --   6.34238968E+01  3.83513356E+01 -1.13543431E-02  1.01459843E+01
  38   38   10     Nb   41  --   6.34238389E+01  3.83513325E+01 -1.14159974E-02  1.01459852E+01
  39   39   11     Nb   41  --   6.23117483E+01  3.64946114E+01  1.77378249E-02  1.01092426E+01
  40   40   11     Nb   41  --   6.23115090E+01  3.64945897E+01  1.77355379E-02  1.01092193E+01
  41   41   11     Nb   41  --   6.23117630E+01  3.64946128E+01  1.77399498E-02  1.01092432E+01
  42   42   11     Nb   41  --   6.23115889E+01  3.64945884E+01  1.77362530E-02  1.01092217E+01
  43   43   12     Eu   63  --   9.46815547E+01  6.44209060E+01 -5.53896788E-02  1.47725228E+01
  44   44   13     Eu   63  --   9.44047320E+01  5.68123488E+01  6.58511356E-02  1.47694658E+01
  45   45   12     Eu   63  --   9.46816531E+01  6.44208959E+01 -5.54145524E-02  1.47725004E+01
  46   46   13     Eu   63  --   9.44051555E+01  5.68124603E+01  6.58230508E-02  1.47695414E+01
  47   47   13     Eu   63  --   9.44047327E+01  5.68123797E+01  6.58563483E-02  1.47694589E+01
  48   48   13     Eu   63  --   9.44052991E+01  5.68124050E+01  6.58164437E-02  1.47695487E+01
------------------------------------------------------------------------------------------------
  Sum                            3.89518802E+03  9.95096385E+02 -2.81430157E-11  4.25999995E+02
```

The error bar is the root of the sum of the squares of the two changes in each element's mean. It covers the settings and the choice between these two functionals, and not the choice of how to divide space.

| Element | First run (e) | Lighter settings (e) | HSE06 (e) | ± |
| --- | --- | --- | --- | --- |
| Eu | +2.214 | +2.217 | +2.229 | 0.013 |
| Nb | +2.813 | +2.809 | +2.872 | 0.063 |
| Cr | +1.968 | +1.966 | +1.944 | 0.022 |
| O | -1.241 | -1.241 | -1.258 | 0.017 |

Hirshfeld's rule divides space otherwise. It shares the density at each point among the atoms in proportion to their free, neutral densities, and usually gives smaller charges. Here it was applied to the smooth valence density of the first run.

```
* Integrated atomic properties
# Integrable properties 1 to 4
# Id   cp   ncp   Name  Z   mult     Volume            Pop             Lap          electrons
  1    1    1      O    8   --   5.17201810E+01  8.35312384E+00 -2.56865508E+00  6.39489951E+00
  2    2    2      O    8   --   5.17622174E+01  8.41794510E+00 -2.57606103E+00  6.39556800E+00
  3    3    1      O    8   --   5.17201810E+01  8.35312077E+00 -2.56865798E+00  6.39490991E+00
  4    4    2      O    8   --   5.17622174E+01  8.41795179E+00 -2.57606812E+00  6.39555791E+00
  5    5    3      O    8   --   5.56079072E+01  8.45505150E+00 -2.39149244E+00  6.37992942E+00
  6    6    4      O    8   --   5.55398803E+01  8.34450138E+00 -2.37885330E+00  6.38014839E+00
  7    7    3      O    8   --   5.56079072E+01  8.45506076E+00 -2.39150062E+00  6.37991104E+00
  8    8    4      O    8   --   5.55398803E+01  8.34449423E+00 -2.37884958E+00  6.38016604E+00
  9    9    2      O    8   --   5.17622174E+01  8.41794614E+00 -2.57606160E+00  6.39556865E+00
  10   10   1      O    8   --   5.17201810E+01  8.35312545E+00 -2.56865646E+00  6.39490142E+00
  11   11   2      O    8   --   5.17622174E+01  8.41794763E+00 -2.57606694E+00  6.39555434E+00
  12   12   1      O    8   --   5.17201810E+01  8.35311960E+00 -2.56865893E+00  6.39490910E+00
  13   13   3      O    8   --   5.56079072E+01  8.45506120E+00 -2.39150057E+00  6.37990980E+00
  14   14   4      O    8   --   5.55398803E+01  8.34449402E+00 -2.37885149E+00  6.38016741E+00
  15   15   3      O    8   --   5.56079072E+01  8.45505239E+00 -2.39149069E+00  6.37992915E+00
  16   16   4      O    8   --   5.55398803E+01  8.34450106E+00 -2.37885394E+00  6.38014892E+00
  17   17   5      O    8   --   5.11597770E+01  8.37341975E+00 -2.56013362E+00  6.39736097E+00
  18   18   6      O    8   --   5.39924354E+01  8.41038295E+00 -2.39767070E+00  6.38314758E+00
  19   19   5      O    8   --   5.11597770E+01  8.37342796E+00 -2.56013640E+00  6.39735572E+00
  20   20   6      O    8   --   5.39924354E+01  8.41037735E+00 -2.39766542E+00  6.38315704E+00
  21   21   7      O    8   --   5.22718064E+01  8.33306903E+00 -2.32114062E+00  6.36992598E+00
  22   22   8      O    8   --   5.57357632E+01  8.34003501E+00 -2.33435722E+00  6.36924455E+00
  23   23   7      O    8   --   5.22718064E+01  8.33306597E+00 -2.32113622E+00  6.36993289E+00
  24   24   8      O    8   --   5.57357632E+01  8.34004567E+00 -2.33436086E+00  6.36922286E+00
  25   25   6      O    8   --   5.39924354E+01  8.41038763E+00 -2.39766142E+00  6.38314704E+00
  26   26   5      O    8   --   5.11597770E+01  8.37342250E+00 -2.56014056E+00  6.39736270E+00
  27   27   6      O    8   --   5.39924354E+01  8.41038112E+00 -2.39765808E+00  6.38315634E+00
  28   28   5      O    8   --   5.11597770E+01  8.37342793E+00 -2.56014221E+00  6.39735501E+00
  29   29   7      O    8   --   5.22718064E+01  8.33305022E+00 -2.32112337E+00  6.36991744E+00
  30   30   8      O    8   --   5.57357632E+01  8.34006210E+00 -2.33437111E+00  6.36923676E+00
  31   31   7      O    8   --   5.22718064E+01  8.33305331E+00 -2.32112898E+00  6.36991160E+00
  32   32   8      O    8   --   5.57357632E+01  8.34004931E+00 -2.33436490E+00  6.36925630E+00
  33   33   9      Cr   24  --   9.87469844E+01  2.36142716E+01  3.48748628E+00  1.33825727E+01
  34   34   9      Cr   24  --   9.87469844E+01  2.36142452E+01  3.48752819E+00  1.33825419E+01
  35   35   10     Nb   41  --   1.28670947E+02  3.91523239E+01  5.15021500E+00  1.21109786E+01
  36   36   10     Nb   41  --   1.28670947E+02  3.91523232E+01  5.15021610E+00  1.21109756E+01
  37   37   10     Nb   41  --   1.28670947E+02  3.91523266E+01  5.15020433E+00  1.21109726E+01
  38   38   10     Nb   41  --   1.28670947E+02  3.91523255E+01  5.15020476E+00  1.21109703E+01
  39   39   11     Nb   41  --   1.27644035E+02  3.86057668E+01  5.43591062E+00  1.21204446E+01
  40   40   11     Nb   41  --   1.27644035E+02  3.86057518E+01  5.43593617E+00  1.21204310E+01
  41   41   11     Nb   41  --   1.27644035E+02  3.86057738E+01  5.43591359E+00  1.21204347E+01
  42   42   11     Nb   41  --   1.27644035E+02  3.86057593E+01  5.43593315E+00  1.21204241E+01
  43   43   12     Eu   63  --   1.61094257E+02  6.68241035E+01  4.76731300E+00  1.63371439E+01
  44   44   13     Eu   63  --   1.59771435E+02  6.02753232E+01  4.81484662E+00  1.63384895E+01
  45   45   12     Eu   63  --   1.61094257E+02  6.68240951E+01  4.76731796E+00  1.63371368E+01
  46   46   13     Eu   63  --   1.59771435E+02  6.02754123E+01  4.81478473E+00  1.63385615E+01
  47   47   13     Eu   63  --   1.59771435E+02  6.02753318E+01  4.81486478E+00  1.63384845E+01
  48   48   13     Eu   63  --   1.59771435E+02  6.02754213E+01  4.81479519E+00  1.63385590E+01
------------------------------------------------------------------------------------------------
  Sum                            3.89518802E+03  1.00112071E+03 -1.68490999E-10  4.25999991E+02
```

critic2 took 18.0 s, reading the grids included, with 16 threads (AMD EPYC).

| Element | Valence | Mean N | Hirshfeld charge (e) | Bader charge (e) |
| --- | --- | --- | --- | --- |
| Eu | 17 | 16.338 | +0.662 | +2.214 |
| Nb | 13 | 12.116 | +0.884 | +2.813 |
| Cr | 14 | 13.383 | +0.617 | +1.968 |
| O | 6 | 6.384 | -0.384 | -1.241 |

The nominal charges are oxidation states that were assumed with the composition, and not calculated, so they need not be this structure's. Against them the mean Bader charges are Eu +2.21 for +3 (74%), Nb +2.81 for +5 (56%), Cr +1.97 for +3 (66%) and O -1.24 for -2 (62%).

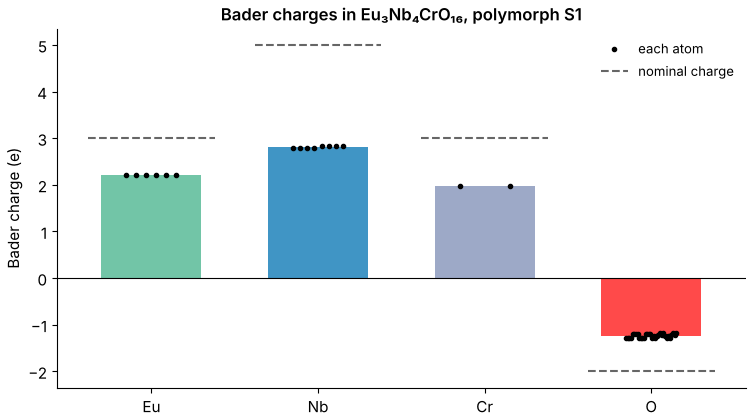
The Bader charge of each atom (dots) and each element's mean (bars), with the assumed nominal charges (dashed).

Neighbours are pairs with no third atom in the sphere that they span, and within 1.2 times either atom's nearest distance, with each distance scaled by the two covalent radii. A contact with under a fifth of the density of the densest one between the same elements is left out, as is one whose line dips twice. Along each pair's straight line the density of all electrons was interpolated, and its least value found. That lies close to the bond critical point of an unbent bond. It is low where closed shells touch, and higher where electrons are shared. Its place divides the distance into two radii.

| Pair | Distance (Å) | In the cell | Least density (e/Å³) | First radius (Å) | Second radius (Å) |
| --- | --- | --- | --- | --- | --- |
| Nb2–O8 | 1.837 | 4 | 1.261 | 0.97 | 0.86 |
| Nb1–O3 | 1.852 | 4 | 1.214 | 0.98 | 0.87 |
| Nb1–O4 | 1.854 | 4 | 1.208 | 0.98 | 0.87 |
| Nb2–O7 | 1.908 | 4 | 1.041 | 1.01 | 0.90 |
| Nb1–O1 | 1.971 | 4 | 0.921 | 1.02 | 0.95 |
| Nb1–O2 | 1.971 | 4 | 0.922 | 1.02 | 0.95 |
| Nb2–O6 | 1.979 | 4 | 0.896 | 1.03 | 0.95 |
| Nb2–O5 | 2.001 | 4 | 0.854 | 1.04 | 0.96 |
| Nb2–O5 | 2.153 | 4 | 0.586 | 1.12 | 1.03 |
| Nb2–O6 | 2.177 | 4 | 0.544 | 1.13 | 1.04 |
| Nb1–O1 | 2.231 | 4 | 0.481 | 1.16 | 1.07 |
| Nb1–O2 | 2.231 | 4 | 0.481 | 1.16 | 1.07 |
| Cr–O6 | 1.965 | 4 | 0.602 | 0.94 | 1.02 |
| Cr–O7 | 2.004 | 4 | 0.539 | 0.96 | 1.04 |
| Cr–O7 | 2.007 | 4 | 0.539 | 0.96 | 1.04 |
| Eu2–O4 | 2.317 | 4 | 0.430 | 1.23 | 1.09 |
| Eu1–O3 | 2.321 | 4 | 0.426 | 1.23 | 1.09 |
| Eu1–O2 | 2.329 | 4 | 0.414 | 1.23 | 1.09 |
| Eu2–O1 | 2.331 | 4 | 0.413 | 1.24 | 1.10 |
| Eu2–O5 | 2.335 | 4 | 0.410 | 1.24 | 1.10 |
| Eu2–O8 | 2.348 | 4 | 0.400 | 1.24 | 1.10 |
| Eu2–O8 | 2.403 | 4 | 0.344 | 1.27 | 1.13 |
| Eu2–O4 | 2.416 | 4 | 0.335 | 1.28 | 1.14 |
| Eu1–O3 | 2.418 | 4 | 0.333 | 1.28 | 1.14 |
| Eu2–O5 | 2.493 | 4 | 0.289 | 1.32 | 1.17 |
| Eu2–O1 | 2.509 | 4 | 0.276 | 1.33 | 1.18 |
| Eu1–O2 | 2.510 | 4 | 0.275 | 1.33 | 1.18 |

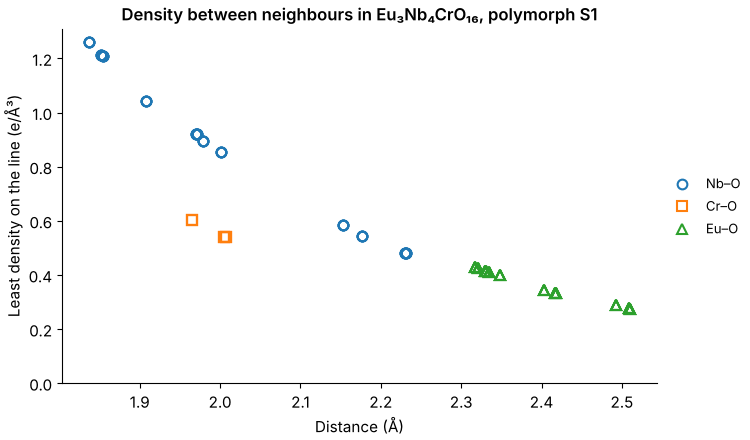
The least electron density on the straight line between each pair of neighbours, against their distance.

This is the density in e/Å³ along the densest contact of each pair of elements, against the share of the way from the first atom to the second.

| Share | Nb–O, 1.84 Å | Cr–O, 1.96 Å | Eu–O, 2.32 Å |
| --- | --- | --- | --- |
| 0.15 | 59.9 | 16.1 | 47.2 |
| 0.20 | 15.4 | 11.1 | 13.4 |
| 0.25 | 7.34 | 6.4 | 5.53 |
| 0.30 | 5 | 3.27 | 3.12 |
| 0.35 | 3.4 | 1.65 | 1.84 |
| 0.40 | 2.27 | 0.918 | 1.06 |
| 0.45 | 1.6 | 0.644 | 0.645 |
| 0.50 | 1.3 | 0.61 | 0.461 |
| 0.55 | 1.28 | 0.727 | 0.437 |
| 0.60 | 1.51 | 0.987 | 0.542 |
| 0.65 | 1.99 | 1.44 | 0.801 |
| 0.70 | 2.76 | 2.14 | 1.3 |
| 0.75 | 3.89 | 3.2 | 2.15 |
| 0.80 | 5.37 | 4.7 | 3.56 |
| 0.85 | 7.27 | 6.58 | 5.57 |

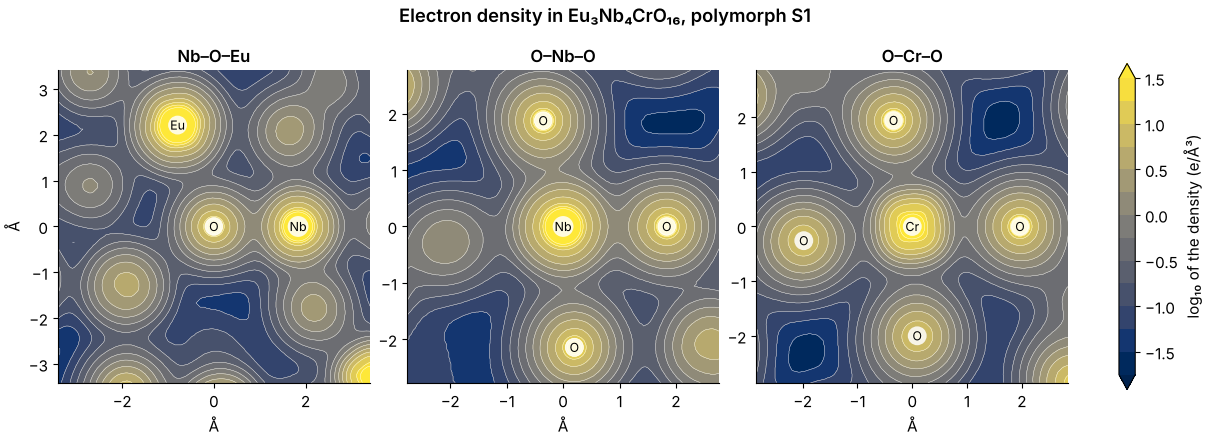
The density of all electrons in planes through Nb–O–Eu, O–Nb–O and O–Cr–O, with contours a quarter of a decade apart. Atoms within 0.35 Å of a plane are labelled.

The electron localisation function, ELF, is near 1 where electrons pair, 0.5 in a uniform gas, and near 0 between closed shells. It was found from the smooth valence orbitals, as the mean of the two spins', on a grid of 32×36×120 points, so it is only qualitative near a nucleus, and means nothing inside the cores. These are its values along the same lines.

| Share | Nb–O | Cr–O | Eu–O |
| --- | --- | --- | --- |
| 0.25 | 0.81 | 0.66 | 0.79 |
| 0.30 | 0.81 | 0.55 | 0.79 |
| 0.35 | 0.74 | 0.35 | 0.73 |
| 0.40 | 0.58 | 0.16 | 0.57 |
| 0.45 | 0.39 | 0.10 | 0.31 |
| 0.50 | 0.31 | 0.19 | 0.15 |
| 0.55 | 0.39 | 0.46 | 0.17 |
| 0.60 | 0.58 | 0.72 | 0.39 |
| 0.65 | 0.75 | 0.83 | 0.68 |
| 0.70 | 0.81 | 0.85 | 0.82 |
| 0.75 | 0.79 | 0.83 | 0.84 |

| Pair | Mean ELF where the density is least |
| --- | --- |
| Nb–O | 0.27 |
| Cr–O | 0.13 |
| Eu–O | 0.12 |

Its maxima above 0.6 that lie over 0.45 Å from every nucleus mark bonding pairs, lone pairs, or the closed outer shell of an anion or a cation. One this close to a heavy atom can lie inside its core. In a void with almost no density the function is unreliable. Those over 0.5 Å beyond the nearest atom's covalent radius aren't listed. This is the highest beside each site.

| Nearest site | ELF | Fractional position | Distance (Å) | Next nearest | Its distance (Å) |
| --- | --- | --- | --- | --- | --- |
| Nb1 | 0.89 | 0.312 0.250 0.617 | 0.56 | O2 | 1.71 |
| Nb2 | 0.88 | 0.219 0.111 0.908 | 0.58 | O6 | 1.66 |
| O5 | 0.86 | 0.031 0.139 0.192 | 0.59 | Eu2 | 1.86 |
| O8 | 0.86 | 0.406 0.500 0.192 | 0.60 | Eu2 | 1.83 |
| O3 | 0.86 | 0.594 0.500 0.550 | 0.58 | Eu1 | 1.89 |
| O4 | 0.86 | 0.625 0.500 0.292 | 0.57 | Eu2 | 1.88 |
| O7 | 0.86 | 0.500 0.639 0.033 | 0.59 | Cr | 1.42 |
| O2 | 0.86 | 0.000 0.083 0.458 | 0.59 | Eu1 | 1.88 |
| O1 | 0.86 | 0.500 0.111 0.283 | 0.61 | Eu2 | 1.91 |
| O6 | 0.86 | 0.156 0.972 0.067 | 0.59 | Nb2 | 1.64 |
| Eu2 | 0.84 | 0.219 0.667 0.733 | 0.65 | O4 | 1.86 |
| Eu1 | 0.83 | 0.750 0.333 0.525 | 0.64 | O3 | 1.84 |
| Cr | 0.79 | 0.750 0.361 0.025 | 0.50 | O6 | 1.70 |

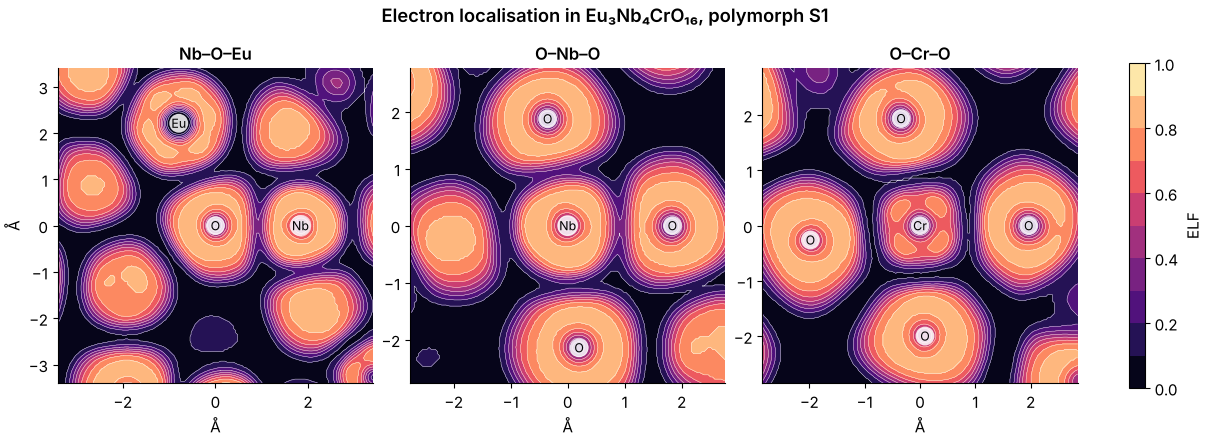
The electron localisation function of the valence electrons in planes through Nb–O–Eu, O–Nb–O and O–Cr–O. Atoms within 0.35 Å of a plane are labelled, and values inside their cores mean nothing. Any specks or ragged edges where the density is low are numerical noise.

VASP averages an electron's electrostatic energy in the smooth density over a small sphere round each nucleus. Between atoms of one element, a lower energy tends to bind the core electrons more tightly. It isn't a core level, which also feels exchange and correlation, and the true shape of the atom's own shells inside its sphere. So calculated core levels can split by more or less. These are VASP's values in eV, with the atoms in order of atomic number.

```
 average (electrostatic) potential at core
       1-116.9769       2-116.9866       3-116.9769       4-116.9866       5-116.8432
       6-116.8348       7-116.8432       8-116.8348       9-116.9866      10-116.9768
      11-116.9867      12-116.9769      13-116.8432      14-116.8348      15-116.8432
      16-116.8348      17-116.9489      18-116.9584      19-116.9487      20-116.9583
      21-117.2728      22-116.9190      23-117.2728      24-116.9189      25-116.9582
      26-116.9488      27-116.9582      28-116.9487      29-117.2731      30-116.9186
      31-117.2731      32-116.9187      33 -96.9365      34 -96.9364      35-109.1065
      36-109.1065      37-109.1065      38-109.1065      39-109.3184      40-109.3185
      41-109.3184      42-109.3185      43 -92.9630      44 -92.9693      45 -92.9630
      46 -92.9685      47 -92.9696      48 -92.9688
```

| Site | Energy at the core (eV) | Below the element's mean (eV) | Madelung potential of the Bader charges (V) | Of the nominal charges (V) |
| --- | --- | --- | --- | --- |
| Eu1 | -92.963 | 0.00 | -22.21 | -33.10 |
| Eu2 | -92.969 | 0.00 | -22.24 | -32.96 |
| Nb1 | -109.106 | -0.11 | -29.95 | -52.00 |
| Nb2 | -109.318 | +0.11 | -30.13 | -50.19 |
| Cr | -96.936 | 0.00 | -23.91 | -35.01 |
| O1 | -116.977 | +0.01 | +15.86 | +24.90 |
| O2 | -116.987 | +0.02 | +15.90 | +24.91 |
| O3 | -116.843 | -0.12 | +14.00 | +21.86 |
| O4 | -116.835 | -0.13 | +13.96 | +21.82 |
| O5 | -116.949 | -0.02 | +15.81 | +25.46 |
| O6 | -116.958 | -0.01 | +15.17 | +27.74 |
| O7 | -117.273 | +0.31 | +15.05 | +26.95 |
| O8 | -116.919 | -0.05 | +13.68 | +22.37 |

The Madelung potentials are Ewald sums over point charges at the other nuclei. A higher one binds electrons more tightly, but it leaves out the atom's own charge and the shapes of its neighbours, so it need not follow small shifts. Their energy, E = ½ Σ qV, is -17.29 eV per atom with the Bader charges and -46.00 with the nominal ones.
